# Valence photoemission: TlPPo3, polymorph S2 (part 2 of 2)

Calculated with VASP (r²SCAN).

The nominal charges in TlPPo3 are Tl +1, P +5 and Po -2.

## TlPo, a competing phase

The peaks at 1.5 keV are below. A peak's place in LAK is the energy that has the same share of the electrons above it.

| Phase | Binding energy (eV) | In LAK (eV) | Height (b/eV per atom) | Made of |
| --- | --- | --- | --- | --- |
| TlPo | 0.6 ± <0.1 | 0.6 | 437 | Po p 73% |
| TlPo | 3.6 ± 0.1 | 3.7 | 220 | Po p 72%, Tl s 13% |
| TlPo | 5.3 ± 0.2 | 5.5 | 243 | Tl s 78%, Po p 13% |
| TlPo | 6.4 ± 0.1 | 6.5 | 274 | Tl s 78%, Po p 11% |
| TlPo | 11.5 ± 0.3 | 11.8 | 23900 | Tl d 100% |
| TlPo | 28.8 ± 0.5 | 29.3 | 26100 | Po d 100% |

## Po, a competing phase

In r²SCAN, on a 10×10×6 mesh, the Fermi level is at 2.6938 eV. The settings and the last cycles are below, and then, as a sample of VASP's projections, those of the highest filled band at the first k-point. The atoms are 3 Po, in that order.

```
ENCUT = 500
ISMEAR = 0
SIGMA = 0.1
METAGGA = R2SCAN
LORBIT = 1
RWIGS = 1.4

       N       E                     dE             d eps       ncg     rms          rms(c)
DAV:   5    -0.178107118184E+03   -0.31095E-05   -0.29921E-05 15816   0.108E-01    0.445E-03
DAV:   6    -0.178107119964E+03   -0.17798E-05   -0.11671E-06  7448   0.239E-02
   1 F= -.17810712E+03 E0= -.17810710E+03  d E =-.421245E-04

band    27 # energy    1.59916925 # occ.  2.00000000
ion      s     py     pz     px    dxy    dyz    dz2    dxz  x2-y2  fy3x2   fxyz   fyz2    fz3   fxz2   fzx2    fx3    tot
    1  0.000  0.122  0.004  0.040  0.001  0.000  0.000  0.001  0.002  0.000  0.001  0.000  0.000  0.000  0.000  0.000  0.170
    2  0.000  0.122  0.004  0.040  0.001  0.000  0.000  0.001  0.002  0.000  0.001  0.000  0.000  0.000  0.000  0.000  0.170
    3  0.000  0.000  0.004  0.157  0.002  0.001  0.000  0.000  0.000  0.000  0.000  0.000  0.000  0.000  0.001  0.000  0.165
tot    0.000  0.244  0.013  0.237  0.003  0.002  0.000  0.002  0.003  0.000  0.001  0.000  0.000  0.000  0.001  0.000  0.505
```

In LAK, on a 10×10×6 mesh, the Fermi level is at 3.1477 eV. The settings and the last cycles are below, and then, as a sample of VASP's projections, those of the highest filled band at the first k-point. The atoms are 3 Po, in that order.

```
ENCUT = 500
ISMEAR = 0
SIGMA = 0.1
METAGGA = LAK
LORBIT = 1
RWIGS = 1.4

       N       E                     dE             d eps       ncg     rms          rms(c)
DAV:   7     0.163353100756E+03   -0.16415E-04   -0.43333E-05 10232   0.504E-02    0.256E-03
DAV:   8     0.163353100282E+03   -0.47477E-06   -0.21348E-06  7256   0.410E-02
   1 F= 0.16335310E+03 E0= 0.16335320E+03  d E =-.209048E-03

band    27 # energy    2.09078164 # occ.  2.00000000
ion      s     py     pz     px    dxy    dyz    dz2    dxz  x2-y2  fy3x2   fxyz   fyz2    fz3   fxz2   fzx2    fx3    tot
    1  0.000  0.121  0.003  0.039  0.001  0.000  0.000  0.001  0.002  0.000  0.001  0.000  0.000  0.000  0.000  0.000  0.168
    2  0.000  0.121  0.003  0.039  0.001  0.000  0.000  0.001  0.002  0.000  0.001  0.000  0.000  0.000  0.000  0.000  0.168
    3  0.000  0.000  0.003  0.156  0.002  0.001  0.000  0.000  0.000  0.000  0.000  0.000  0.000  0.000  0.001  0.000  0.163
tot    0.000  0.242  0.009  0.235  0.003  0.002  0.000  0.002  0.003  0.000  0.001  0.000  0.000  0.000  0.001  0.000  0.499
```

The filled states of r²SCAN, per eV and atom, summed from VASP's projections with a Gaussian of standard deviation 0.15 eV, and the two spectra in barns per eV and atom, are below. Rows with next to no filled states are left out.

| Binding energy (eV) | Po s | Po p | Po d | At 1.5 keV | At 6 keV |
| --- | --- | --- | --- | --- | --- |
| -0.2 | 0.000 | 0.001 | 0.000 | 11.1 | 0.778 |
| 0.0 | 0.001 | 0.013 | 0.000 | 46.3 | 3.25 |
| 0.2 | 0.005 | 0.080 | 0.002 | 128 | 8.99 |
| 0.4 | 0.011 | 0.207 | 0.006 | 251 | 17.6 |
| 0.6 | 0.017 | 0.347 | 0.011 | 369 | 25.9 |
| 0.8 | 0.019 | 0.392 | 0.012 | 437 | 30.7 |
| 1.0 | 0.020 | 0.374 | 0.011 | 461 | 32.4 |
| 1.2 | 0.024 | 0.410 | 0.012 | 464 | 32.6 |
| 1.4 | 0.022 | 0.375 | 0.011 | 444 | 31.2 |
| 1.6 | 0.020 | 0.329 | 0.009 | 415 | 29.2 |
| 1.8 | 0.020 | 0.335 | 0.009 | 396 | 27.9 |
| 2.0 | 0.019 | 0.316 | 0.009 | 384 | 27.1 |
| 2.2 | 0.019 | 0.319 | 0.009 | 372 | 26.2 |
| 2.4 | 0.018 | 0.296 | 0.008 | 355 | 25.1 |
| 2.6 | 0.016 | 0.278 | 0.006 | 344 | 24.4 |
| 2.8 | 0.015 | 0.306 | 0.006 | 349 | 24.8 |
| 3.0 | 0.017 | 0.311 | 0.006 | 363 | 25.9 |
| 3.2 | 0.017 | 0.325 | 0.006 | 390 | 27.9 |
| 3.4 | 0.018 | 0.382 | 0.006 | 431 | 30.9 |
| 3.6 | 0.019 | 0.454 | 0.007 | 455 | 32.6 |
| 3.8 | 0.014 | 0.385 | 0.006 | 439 | 31.6 |
| 4.0 | 0.012 | 0.354 | 0.005 | 423 | 30.4 |
| 4.2 | 0.011 | 0.395 | 0.006 | 430 | 30.9 |
| 4.4 | 0.010 | 0.427 | 0.006 | 431 | 31 |
| 4.6 | 0.007 | 0.381 | 0.005 | 393 | 28.3 |
| 4.8 | 0.005 | 0.300 | 0.003 | 322 | 23.2 |
| 5.0 | 0.003 | 0.217 | 0.002 | 246 | 17.8 |
| 5.2 | 0.003 | 0.174 | 0.001 | 182 | 13.2 |
| 5.4 | 0.001 | 0.116 | 0.001 | 123 | 8.98 |
| 5.6 | 0.001 | 0.061 | 0.000 | 69.9 | 5.11 |
| 5.8 | 0.000 | 0.016 | 0.000 | 30 | 2.19 |
| 6.0 | 0.000 | 0.001 | 0.000 | 8.76 | 0.642 |
| 11.0 | 0.001 | 0.000 | 0.000 | 7.61 | 0.593 |
| 11.2 | 0.014 | 0.000 | 0.000 | 25.6 | 2 |
| 11.4 | 0.053 | 0.000 | 0.000 | 58.9 | 4.59 |
| 11.6 | 0.102 | 0.001 | 0.000 | 102 | 7.96 |
| 11.8 | 0.135 | 0.001 | 0.000 | 154 | 12 |
| 12.0 | 0.206 | 0.003 | 0.000 | 223 | 17.4 |
| 12.2 | 0.292 | 0.004 | 0.000 | 319 | 24.8 |
| 12.4 | 0.397 | 0.005 | 0.001 | 444 | 34.5 |
| 12.6 | 0.635 | 0.008 | 0.002 | 548 | 42.5 |
| 12.8 | 0.614 | 0.008 | 0.002 | 530 | 41 |
| 13.0 | 0.292 | 0.004 | 0.001 | 431 | 33.4 |
| 13.2 | 0.328 | 0.005 | 0.001 | 411 | 31.8 |
| 13.4 | 0.524 | 0.008 | 0.002 | 462 | 35.7 |
| 13.6 | 0.465 | 0.007 | 0.002 | 475 | 36.7 |
| 13.8 | 0.408 | 0.006 | 0.002 | 458 | 35.4 |
| 14.0 | 0.417 | 0.006 | 0.001 | 475 | 36.8 |
| 14.2 | 0.533 | 0.007 | 0.002 | 521 | 40.3 |
| 14.4 | 0.571 | 0.007 | 0.002 | 523 | 40.5 |
| 14.6 | 0.441 | 0.005 | 0.001 | 447 | 34.7 |
| 14.8 | 0.306 | 0.003 | 0.001 | 338 | 26.2 |
| 15.0 | 0.228 | 0.002 | 0.000 | 241 | 18.8 |
| 15.2 | 0.157 | 0.001 | 0.000 | 161 | 12.5 |
| 15.4 | 0.080 | 0.000 | 0.000 | 90.8 | 7.06 |
| 15.6 | 0.019 | 0.000 | 0.000 | 38.2 | 2.97 |
| 15.8 | 0.001 | 0.000 | 0.000 | 10.8 | 0.843 |
| 29.2 | 0.000 | 0.000 | 0.011 | 3580 | 149 |
| 29.4 | 0.000 | 0.000 | 0.667 | 16700 | 694 |
| 29.6 | 0.000 | 0.000 | 7.993 | 43900 | 1830 |
| 29.8 | 0.000 | 0.000 | 20.964 | 66600 | 2770 |
| 30.0 | 0.001 | 0.000 | 15.362 | 59000 | 2460 |
| 30.2 | 0.000 | 0.000 | 3.834 | 31100 | 1290 |
| 30.4 | 0.000 | 0.000 | 0.275 | 9750 | 406 |
| 30.6 | 0.000 | 0.000 | 0.004 | 1820 | 75.7 |

The peaks at 1.5 keV are below. A peak's place in LAK is the energy that has the same share of the electrons above it.

| Phase | Binding energy (eV) | In LAK (eV) | Height (b/eV per atom) | Made of |
| --- | --- | --- | --- | --- |
| Po | 1.1 ± <0.1 | 1.1 | 465 | Po p 84%, Po d 12% |
| Po | 3.6 ± 0.1 | 3.7 | 455 | Po p 90% |
| Po | 12.7 ± 0.2 | 12.9 | 557 | Po s 97% |
| Po | 14.3 ± 0.3 | 14.6 | 532 | Po s 97% |
| Po | 29.9 ± 0.5 | 30.4 | 67000 | Po d 100% |

## P, a competing phase

In r²SCAN, on a 3×3×2 mesh, the highest filled level is at 4.2936 eV. The settings and the last cycles are below, and then, as a sample of VASP's projections, those of the highest filled band at the first k-point. The atoms are 84 P, in that order.

```
ENCUT = 500
ISMEAR = 0
SIGMA = 0.03
METAGGA = R2SCAN
LORBIT = 1
RWIGS = 1.1

       N       E                     dE             d eps       ncg     rms          rms(c)
DAV:   8    -0.756049487544E+03    0.98088E-04   -0.20321E-04  4480   0.258E-02    0.442E-02
DAV:   9    -0.756049465245E+03    0.22299E-04   -0.11996E-04  3528   0.182E-02
   1 F= -.75604947E+03 E0= -.75604947E+03  d E =-.259661E-11

band   210 # energy    4.23596996 # occ.  2.00000000
ion      s     py     pz     px    dxy    dyz    dz2    dxz  x2-y2    tot
    1  0.001  0.001  0.007  0.001  0.000  0.000  0.000  0.000  0.000  0.010
    2  0.001  0.001  0.007  0.001  0.000  0.000  0.000  0.000  0.000  0.010
    3  0.001  0.001  0.007  0.001  0.000  0.000  0.000  0.000  0.000  0.010
    4  0.001  0.001  0.007  0.001  0.000  0.000  0.000  0.000  0.000  0.010
    5  0.000  0.001  0.000  0.001  0.000  0.000  0.000  0.000  0.000  0.002
    6  0.000  0.001  0.000  0.001  0.000  0.000  0.000  0.000  0.000  0.002
    7  0.000  0.001  0.000  0.001  0.000  0.000  0.000  0.000  0.000  0.002
    8  0.000  0.001  0.000  0.001  0.000  0.000  0.000  0.000  0.000  0.002
    9  0.001  0.001  0.011  0.001  0.000  0.000  0.000  0.000  0.000  0.013
   10  0.001  0.001  0.011  0.001  0.000  0.000  0.000  0.000  0.000  0.013
   11  0.001  0.001  0.011  0.001  0.000  0.000  0.000  0.000  0.000  0.013
   12  0.001  0.001  0.011  0.001  0.000  0.000  0.000  0.000  0.000  0.013
   13  0.000  0.000  0.001  0.000  0.000  0.000  0.000  0.000  0.000  0.001
   14  0.000  0.000  0.001  0.000  0.000  0.000  0.000  0.000  0.000  0.001
   15  0.000  0.000  0.001  0.000  0.000  0.000  0.000  0.000  0.000  0.001
   16  0.000  0.000  0.001  0.000  0.000  0.000  0.000  0.000  0.000  0.001
   17  0.001  0.002  0.007  0.002  0.000  0.000  0.000  0.000  0.000  0.012
   18  0.001  0.002  0.007  0.002  0.000  0.000  0.000  0.000  0.000  0.012
   19  0.001  0.002  0.007  0.002  0.000  0.000  0.000  0.000  0.000  0.012
   20  0.001  0.002  0.007  0.002  0.000  0.000  0.000  0.000  0.000  0.012
   21  0.000  0.000  0.001  0.000  0.000  0.000  0.000  0.000  0.000  0.001
   22  0.000  0.000  0.001  0.000  0.000  0.000  0.000  0.000  0.000  0.001
   23  0.000  0.000  0.001  0.000  0.000  0.000  0.000  0.000  0.000  0.001
   24  0.000  0.000  0.001  0.000  0.000  0.000  0.000  0.000  0.000  0.001
   25  0.000  0.005  0.000  0.004  0.000  0.000  0.000  0.000  0.000  0.010
   26  0.000  0.005  0.000  0.005  0.000  0.000  0.000  0.000  0.000  0.010
   27  0.000  0.005  0.000  0.005  0.000  0.000  0.000  0.000  0.000  0.010
   28  0.000  0.005  0.000  0.005  0.000  0.000  0.000  0.000  0.000  0.010
   29  0.000  0.001  0.003  0.001  0.000  0.000  0.000  0.000  0.000  0.005
   30  0.000  0.001  0.003  0.001  0.000  0.000  0.000  0.000  0.000  0.005
   31  0.000  0.001  0.003  0.001  0.000  0.000  0.000  0.000  0.000  0.005
   32  0.000  0.001  0.003  0.001  0.000  0.000  0.000  0.000  0.000  0.005
   33  0.000  0.000  0.001  0.000  0.000  0.000  0.000  0.000  0.000  0.002
   34  0.000  0.000  0.001  0.000  0.000  0.000  0.000  0.000  0.000  0.002
   35  0.000  0.000  0.001  0.000  0.000  0.000  0.000  0.000  0.000  0.002
   36  0.000  0.000  0.001  0.000  0.000  0.000  0.000  0.000  0.000  0.002
   37  0.000  0.001  0.002  0.001  0.000  0.000  0.000  0.000  0.000  0.004
   38  0.000  0.001  0.002  0.001  0.000  0.000  0.000  0.000  0.000  0.004
   39  0.000  0.001  0.002  0.001  0.000  0.000  0.000  0.000  0.000  0.004
   40  0.000  0.001  0.002  0.001  0.000  0.000  0.000  0.000  0.000  0.004
   41  0.000  0.001  0.000  0.001  0.000  0.000  0.000  0.000  0.000  0.003
   42  0.000  0.001  0.000  0.001  0.000  0.000  0.000  0.000  0.000  0.003
   43  0.000  0.001  0.000  0.001  0.000  0.000  0.000  0.000  0.000  0.003
   44  0.000  0.001  0.000  0.001  0.000  0.000  0.000  0.000  0.000  0.003
   45  0.000  0.002  0.000  0.002  0.000  0.000  0.000  0.000  0.000  0.005
   46  0.000  0.002  0.000  0.002  0.000  0.000  0.000  0.000  0.000  0.005
   47  0.000  0.002  0.000  0.002  0.000  0.000  0.000  0.000  0.000  0.005
   48  0.000  0.002  0.000  0.003  0.000  0.000  0.000  0.000  0.000  0.005
   49  0.000  0.006  0.000  0.007  0.000  0.000  0.000  0.000  0.000  0.013
   50  0.000  0.006  0.000  0.007  0.000  0.000  0.000  0.000  0.000  0.013
   51  0.000  0.006  0.000  0.007  0.000  0.000  0.000  0.000  0.000  0.013
   52  0.000  0.006  0.000  0.007  0.000  0.000  0.000  0.000  0.000  0.013
   53  0.000  0.000  0.002  0.000  0.000  0.000  0.000  0.000  0.000  0.002
   54  0.000  0.000  0.002  0.000  0.000  0.000  0.000  0.000  0.000  0.002
   55  0.000  0.000  0.002  0.000  0.000  0.000  0.000  0.000  0.000  0.002
   56  0.000  0.000  0.002  0.000  0.000  0.000  0.000  0.000  0.000  0.002
   57  0.000  0.000  0.002  0.000  0.000  0.000  0.000  0.000  0.000  0.002
   58  0.000  0.000  0.002  0.000  0.000  0.000  0.000  0.000  0.000  0.002
   59  0.000  0.000  0.002  0.000  0.000  0.000  0.000  0.000  0.000  0.002
   60  0.000  0.000  0.002  0.000  0.000  0.000  0.000  0.000  0.000  0.002
   61  0.000  0.001  0.000  0.001  0.000  0.000  0.000  0.000  0.000  0.002
   62  0.000  0.001  0.000  0.001  0.000  0.000  0.000  0.000  0.000  0.002
   63  0.000  0.001  0.000  0.001  0.000  0.000  0.000  0.000  0.000  0.002
   64  0.000  0.001  0.000  0.001  0.000  0.000  0.000  0.000  0.000  0.002
   65  0.000  0.001  0.002  0.001  0.000  0.000  0.000  0.000  0.000  0.004
   66  0.000  0.001  0.002  0.001  0.000  0.000  0.000  0.000  0.000  0.004
   67  0.000  0.001  0.002  0.001  0.000  0.000  0.000  0.000  0.000  0.004
   68  0.000  0.001  0.002  0.001  0.000  0.000  0.000  0.000  0.000  0.004
   69  0.001  0.001  0.012  0.001  0.000  0.000  0.000  0.000  0.000  0.015
   70  0.001  0.001  0.012  0.001  0.000  0.000  0.000  0.000  0.000  0.016
   71  0.001  0.001  0.012  0.001  0.000  0.000  0.000  0.000  0.000  0.015
   72  0.001  0.001  0.012  0.001  0.000  0.000  0.000  0.000  0.000  0.015
   73  0.000  0.003  0.000  0.004  0.000  0.000  0.000  0.000  0.000  0.008
   74  0.000  0.004  0.000  0.004  0.000  0.000  0.000  0.000  0.000  0.008
   75  0.000  0.003  0.000  0.004  0.000  0.000  0.000  0.000  0.000  0.008
   76  0.000  0.004  0.000  0.004  0.000  0.000  0.000  0.000  0.000  0.008
   77  0.000  0.000  0.000  0.001  0.000  0.000  0.000  0.000  0.000  0.002
   78  0.000  0.000  0.000  0.001  0.000  0.000  0.000  0.000  0.000  0.002
   79  0.000  0.000  0.000  0.001  0.000  0.000  0.000  0.000  0.000  0.002
   80  0.000  0.001  0.000  0.001  0.000  0.000  0.000  0.000  0.000  0.002
   81  0.000  0.005  0.000  0.005  0.000  0.000  0.000  0.000  0.000  0.011
   82  0.000  0.006  0.000  0.006  0.000  0.000  0.000  0.000  0.000  0.012
   83  0.000  0.005  0.000  0.005  0.000  0.000  0.000  0.000  0.000  0.012
   84  0.000  0.005  0.000  0.005  0.000  0.000  0.000  0.000  0.000  0.012
tot    0.020  0.129  0.200  0.141  0.006  0.005  0.008  0.005  0.001  0.516
```

In LAK, on a 3×3×2 mesh, the highest filled level is at 4.3061 eV. The settings and the last cycles are below, and then, as a sample of VASP's projections, those of the highest filled band at the first k-point. The atoms are 84 P, in that order.

```
ENCUT = 500
ISMEAR = 0
SIGMA = 0.03
METAGGA = LAK
LORBIT = 1
RWIGS = 1.1

       N       E                     dE             d eps       ncg     rms          rms(c)
DAV:   7    -0.317238382655E+03   -0.39475E-03   -0.13584E-03  6368   0.818E-02    0.375E-02
DAV:   8    -0.317238416583E+03   -0.33928E-04   -0.12371E-04  4072   0.214E-02
   1 F= -.31723842E+03 E0= -.31723842E+03  d E =-.101870E-17

band   210 # energy    4.26522199 # occ.  2.00000000
ion      s     py     pz     px    dxy    dyz    dz2    dxz  x2-y2    tot
    1  0.001  0.001  0.007  0.001  0.000  0.000  0.000  0.000  0.000  0.010
    2  0.001  0.001  0.007  0.001  0.000  0.000  0.000  0.000  0.000  0.011
    3  0.001  0.001  0.007  0.001  0.000  0.000  0.000  0.000  0.000  0.010
    4  0.001  0.001  0.007  0.001  0.000  0.000  0.000  0.000  0.000  0.011
    5  0.000  0.001  0.000  0.001  0.000  0.000  0.000  0.000  0.000  0.002
    6  0.000  0.001  0.000  0.001  0.000  0.000  0.000  0.000  0.000  0.003
    7  0.000  0.001  0.000  0.001  0.000  0.000  0.000  0.000  0.000  0.002
    8  0.000  0.001  0.000  0.001  0.000  0.000  0.000  0.000  0.000  0.002
    9  0.001  0.001  0.010  0.001  0.000  0.000  0.000  0.000  0.000  0.013
   10  0.001  0.001  0.010  0.001  0.000  0.000  0.000  0.000  0.000  0.013
   11  0.001  0.001  0.010  0.001  0.000  0.000  0.000  0.000  0.000  0.013
   12  0.001  0.001  0.010  0.001  0.000  0.000  0.000  0.000  0.000  0.013
   13  0.000  0.000  0.001  0.000  0.000  0.000  0.000  0.000  0.000  0.001
   14  0.000  0.000  0.001  0.000  0.000  0.000  0.000  0.000  0.000  0.001
   15  0.000  0.000  0.001  0.000  0.000  0.000  0.000  0.000  0.000  0.001
   16  0.000  0.000  0.001  0.000  0.000  0.000  0.000  0.000  0.000  0.001
   17  0.001  0.002  0.007  0.002  0.000  0.000  0.000  0.000  0.000  0.013
   18  0.001  0.002  0.007  0.002  0.000  0.000  0.000  0.000  0.000  0.013
   19  0.001  0.002  0.007  0.002  0.000  0.000  0.000  0.000  0.000  0.013
   20  0.001  0.002  0.007  0.002  0.000  0.000  0.000  0.000  0.000  0.013
   21  0.000  0.000  0.001  0.000  0.000  0.000  0.000  0.000  0.000  0.001
   22  0.000  0.000  0.001  0.000  0.000  0.000  0.000  0.000  0.000  0.001
   23  0.000  0.000  0.001  0.000  0.000  0.000  0.000  0.000  0.000  0.001
   24  0.000  0.000  0.001  0.000  0.000  0.000  0.000  0.000  0.000  0.001
   25  0.000  0.004  0.000  0.005  0.000  0.000  0.000  0.000  0.000  0.010
   26  0.000  0.005  0.000  0.005  0.000  0.000  0.000  0.000  0.000  0.010
   27  0.000  0.004  0.000  0.005  0.000  0.000  0.000  0.000  0.000  0.010
   28  0.000  0.005  0.000  0.005  0.000  0.000  0.000  0.000  0.000  0.010
   29  0.000  0.001  0.003  0.001  0.000  0.000  0.000  0.000  0.000  0.005
   30  0.000  0.001  0.003  0.001  0.000  0.000  0.000  0.000  0.000  0.005
   31  0.000  0.001  0.003  0.001  0.000  0.000  0.000  0.000  0.000  0.005
   32  0.000  0.001  0.003  0.001  0.000  0.000  0.000  0.000  0.000  0.005
   33  0.000  0.000  0.001  0.000  0.000  0.000  0.000  0.000  0.000  0.001
   34  0.000  0.000  0.001  0.000  0.000  0.000  0.000  0.000  0.000  0.001
   35  0.000  0.000  0.001  0.000  0.000  0.000  0.000  0.000  0.000  0.001
   36  0.000  0.000  0.001  0.000  0.000  0.000  0.000  0.000  0.000  0.001
   37  0.000  0.001  0.002  0.001  0.000  0.000  0.000  0.000  0.000  0.004
   38  0.000  0.001  0.002  0.001  0.000  0.000  0.000  0.000  0.000  0.004
   39  0.000  0.001  0.002  0.001  0.000  0.000  0.000  0.000  0.000  0.004
   40  0.000  0.001  0.002  0.001  0.000  0.000  0.000  0.000  0.000  0.004
   41  0.000  0.001  0.000  0.001  0.000  0.000  0.000  0.000  0.000  0.003
   42  0.000  0.001  0.000  0.002  0.000  0.000  0.000  0.000  0.000  0.003
   43  0.000  0.001  0.000  0.001  0.000  0.000  0.000  0.000  0.000  0.003
   44  0.000  0.001  0.000  0.002  0.000  0.000  0.000  0.000  0.000  0.003
   45  0.000  0.002  0.000  0.002  0.000  0.000  0.000  0.000  0.000  0.004
   46  0.000  0.002  0.000  0.002  0.000  0.000  0.000  0.000  0.000  0.005
   47  0.000  0.002  0.000  0.002  0.000  0.000  0.000  0.000  0.000  0.004
   48  0.000  0.002  0.000  0.002  0.000  0.000  0.000  0.000  0.000  0.005
   49  0.000  0.006  0.000  0.007  0.000  0.000  0.000  0.000  0.000  0.013
   50  0.000  0.006  0.000  0.007  0.000  0.000  0.000  0.000  0.000  0.013
   51  0.000  0.006  0.000  0.007  0.000  0.000  0.000  0.000  0.000  0.013
   52  0.000  0.006  0.000  0.007  0.000  0.000  0.000  0.000  0.000  0.013
   53  0.000  0.000  0.002  0.000  0.000  0.000  0.000  0.000  0.000  0.002
   54  0.000  0.000  0.001  0.000  0.000  0.000  0.000  0.000  0.000  0.002
   55  0.000  0.000  0.002  0.000  0.000  0.000  0.000  0.000  0.000  0.002
   56  0.000  0.000  0.001  0.000  0.000  0.000  0.000  0.000  0.000  0.002
   57  0.000  0.000  0.002  0.000  0.000  0.000  0.000  0.000  0.000  0.002
   58  0.000  0.000  0.002  0.000  0.000  0.000  0.000  0.000  0.000  0.002
   59  0.000  0.000  0.002  0.000  0.000  0.000  0.000  0.000  0.000  0.002
   60  0.000  0.000  0.002  0.000  0.000  0.000  0.000  0.000  0.000  0.003
   61  0.000  0.001  0.000  0.001  0.000  0.000  0.000  0.000  0.000  0.002
   62  0.000  0.001  0.000  0.001  0.000  0.000  0.000  0.000  0.000  0.002
   63  0.000  0.001  0.000  0.001  0.000  0.000  0.000  0.000  0.000  0.002
   64  0.000  0.001  0.000  0.001  0.000  0.000  0.000  0.000  0.000  0.002
   65  0.000  0.001  0.002  0.001  0.000  0.000  0.000  0.000  0.000  0.004
   66  0.000  0.001  0.002  0.001  0.000  0.000  0.000  0.000  0.000  0.004
   67  0.000  0.001  0.002  0.001  0.000  0.000  0.000  0.000  0.000  0.004
   68  0.000  0.001  0.002  0.001  0.000  0.000  0.000  0.000  0.000  0.004
   69  0.001  0.001  0.011  0.001  0.000  0.000  0.000  0.000  0.000  0.015
   70  0.001  0.001  0.011  0.001  0.000  0.000  0.000  0.000  0.000  0.015
   71  0.001  0.001  0.011  0.001  0.000  0.000  0.000  0.000  0.000  0.015
   72  0.001  0.001  0.011  0.001  0.000  0.000  0.000  0.000  0.000  0.015
   73  0.000  0.004  0.000  0.004  0.000  0.000  0.000  0.000  0.000  0.008
   74  0.000  0.004  0.000  0.004  0.000  0.000  0.000  0.000  0.000  0.009
   75  0.000  0.004  0.000  0.004  0.000  0.000  0.000  0.000  0.000  0.008
   76  0.000  0.004  0.000  0.004  0.000  0.000  0.000  0.000  0.000  0.009
   77  0.000  0.000  0.000  0.000  0.000  0.000  0.000  0.000  0.000  0.002
   78  0.000  0.000  0.000  0.000  0.000  0.000  0.000  0.000  0.000  0.001
   79  0.000  0.000  0.000  0.000  0.000  0.000  0.000  0.000  0.000  0.001
   80  0.000  0.000  0.000  0.000  0.000  0.000  0.000  0.000  0.000  0.002
   81  0.000  0.005  0.000  0.005  0.000  0.000  0.000  0.000  0.000  0.011
   82  0.000  0.006  0.000  0.005  0.000  0.000  0.000  0.000  0.000  0.012
   83  0.000  0.005  0.000  0.005  0.000  0.000  0.000  0.000  0.000  0.012
   84  0.000  0.006  0.000  0.005  0.000  0.000  0.000  0.000  0.000  0.012
tot    0.021  0.129  0.199  0.140  0.006  0.005  0.008  0.005  0.001  0.514
```

The filled states of r²SCAN, per eV and atom, summed from VASP's projections with a Gaussian of standard deviation 0.15 eV, and the two spectra in barns per eV and atom, are below. Rows with next to no filled states are left out.

| Binding energy (eV) | P s | P p | P d | At 1.5 keV | At 6 keV |
| --- | --- | --- | --- | --- | --- |
| -0.4 | 0.000 | 0.001 | 0.000 | 3.76 | 0.0536 |
| -0.2 | 0.001 | 0.012 | 0.000 | 15.7 | 0.223 |
| 0.0 | 0.007 | 0.079 | 0.003 | 42.1 | 0.598 |
| 0.2 | 0.017 | 0.204 | 0.007 | 77 | 1.1 |
| 0.4 | 0.024 | 0.269 | 0.010 | 106 | 1.53 |
| 0.6 | 0.029 | 0.297 | 0.010 | 122 | 1.79 |
| 0.8 | 0.032 | 0.304 | 0.011 | 122 | 1.84 |
| 1.0 | 0.028 | 0.246 | 0.010 | 111 | 1.69 |
| 1.2 | 0.022 | 0.195 | 0.009 | 101 | 1.56 |
| 1.4 | 0.024 | 0.212 | 0.011 | 106 | 1.71 |
| 1.6 | 0.040 | 0.256 | 0.013 | 126 | 2.16 |
| 1.8 | 0.055 | 0.277 | 0.013 | 151 | 2.71 |
| 2.0 | 0.069 | 0.339 | 0.018 | 169 | 3.1 |
| 2.2 | 0.068 | 0.323 | 0.017 | 168 | 3.12 |
| 2.4 | 0.057 | 0.268 | 0.014 | 153 | 2.84 |
| 2.6 | 0.051 | 0.248 | 0.013 | 134 | 2.49 |
| 2.8 | 0.043 | 0.197 | 0.010 | 116 | 2.17 |
| 3.0 | 0.039 | 0.170 | 0.009 | 105 | 1.96 |
| 3.2 | 0.037 | 0.187 | 0.012 | 101 | 1.89 |
| 3.4 | 0.040 | 0.190 | 0.012 | 100 | 1.87 |
| 3.6 | 0.039 | 0.173 | 0.011 | 92.9 | 1.74 |
| 3.8 | 0.030 | 0.141 | 0.008 | 79.1 | 1.44 |
| 4.0 | 0.018 | 0.122 | 0.007 | 66.3 | 1.12 |
| 4.2 | 0.012 | 0.134 | 0.007 | 61.5 | 0.921 |
| 4.4 | 0.011 | 0.159 | 0.008 | 64.5 | 0.889 |
| 4.6 | 0.012 | 0.174 | 0.009 | 71.4 | 0.95 |
| 4.8 | 0.013 | 0.209 | 0.010 | 77.8 | 1.02 |
| 5.0 | 0.013 | 0.213 | 0.009 | 78.5 | 1.03 |
| 5.2 | 0.013 | 0.186 | 0.007 | 71.7 | 0.95 |
| 5.4 | 0.011 | 0.146 | 0.005 | 60.8 | 0.819 |
| 5.6 | 0.009 | 0.125 | 0.004 | 48.7 | 0.661 |
| 5.8 | 0.007 | 0.091 | 0.003 | 34 | 0.464 |
| 6.0 | 0.003 | 0.032 | 0.001 | 18.2 | 0.255 |
| 6.2 | 0.000 | 0.003 | 0.000 | 9.08 | 0.168 |
| 6.4 | 0.002 | 0.001 | 0.000 | 15.8 | 0.436 |
| 6.6 | 0.023 | 0.014 | 0.001 | 45.7 | 1.32 |
| 6.8 | 0.076 | 0.045 | 0.003 | 96.4 | 2.8 |
| 7.0 | 0.124 | 0.069 | 0.004 | 153 | 4.45 |
| 7.2 | 0.173 | 0.094 | 0.006 | 195 | 5.69 |
| 7.4 | 0.187 | 0.102 | 0.006 | 201 | 5.86 |
| 7.6 | 0.130 | 0.071 | 0.005 | 172 | 5.05 |
| 7.8 | 0.100 | 0.043 | 0.004 | 143 | 4.23 |
| 8.0 | 0.120 | 0.046 | 0.004 | 124 | 3.7 |
| 8.2 | 0.081 | 0.032 | 0.003 | 100 | 3 |
| 8.4 | 0.046 | 0.018 | 0.001 | 84.7 | 2.53 |
| 8.6 | 0.064 | 0.027 | 0.002 | 103 | 3.09 |
| 8.8 | 0.146 | 0.060 | 0.005 | 137 | 4.09 |
| 9.0 | 0.137 | 0.052 | 0.005 | 135 | 4.06 |
| 9.2 | 0.072 | 0.024 | 0.002 | 97.2 | 2.93 |
| 9.4 | 0.038 | 0.013 | 0.001 | 59.6 | 1.8 |
| 9.6 | 0.035 | 0.012 | 0.001 | 35.9 | 1.09 |
| 9.8 | 0.009 | 0.003 | 0.000 | 20.8 | 0.631 |
| 10.0 | 0.003 | 0.001 | 0.000 | 22.2 | 0.684 |
| 10.2 | 0.032 | 0.007 | 0.001 | 47.2 | 1.46 |
| 10.4 | 0.093 | 0.020 | 0.003 | 78 | 2.42 |
| 10.6 | 0.068 | 0.014 | 0.002 | 101 | 3.15 |
| 10.8 | 0.105 | 0.019 | 0.002 | 131 | 4.1 |
| 11.0 | 0.193 | 0.035 | 0.004 | 148 | 4.62 |
| 11.2 | 0.088 | 0.016 | 0.002 | 124 | 3.87 |
| 11.4 | 0.048 | 0.007 | 0.001 | 114 | 3.58 |
| 11.6 | 0.146 | 0.021 | 0.003 | 156 | 4.89 |
| 11.8 | 0.212 | 0.032 | 0.004 | 199 | 6.24 |
| 12.0 | 0.188 | 0.027 | 0.003 | 200 | 6.29 |
| 12.2 | 0.148 | 0.021 | 0.002 | 176 | 5.54 |
| 12.4 | 0.134 | 0.019 | 0.002 | 154 | 4.86 |
| 12.6 | 0.117 | 0.017 | 0.002 | 148 | 4.66 |
| 12.8 | 0.131 | 0.017 | 0.002 | 164 | 5.16 |
| 13.0 | 0.193 | 0.024 | 0.002 | 183 | 5.79 |
| 13.2 | 0.177 | 0.020 | 0.002 | 172 | 5.43 |
| 13.4 | 0.103 | 0.011 | 0.001 | 132 | 4.19 |
| 13.6 | 0.078 | 0.009 | 0.001 | 100 | 3.17 |
| 13.8 | 0.074 | 0.009 | 0.000 | 87 | 2.75 |
| 14.0 | 0.081 | 0.010 | 0.000 | 78.7 | 2.49 |
| 14.2 | 0.052 | 0.006 | 0.000 | 67.3 | 2.13 |
| 14.4 | 0.049 | 0.005 | 0.000 | 62.4 | 1.98 |
| 14.6 | 0.055 | 0.006 | 0.000 | 73.3 | 2.33 |
| 14.8 | 0.087 | 0.008 | 0.000 | 98.5 | 3.13 |
| 15.0 | 0.125 | 0.011 | 0.000 | 121 | 3.84 |
| 15.2 | 0.132 | 0.010 | 0.000 | 114 | 3.63 |
| 15.4 | 0.063 | 0.005 | 0.000 | 73.6 | 2.35 |
| 15.6 | 0.009 | 0.001 | 0.000 | 30.1 | 0.96 |

The peaks at 1.5 keV are below. A peak's place in LAK is the energy that has the same share of the electrons above it.

| Phase | Binding energy (eV) | In LAK (eV) | Height (b/eV per atom) | Made of |
| --- | --- | --- | --- | --- |
| P | 0.7 ± <0.1 | 0.7 | 124 | P p 75%, P s 25% |
| P | 2.1 ± <0.1 | 2.1 | 171 | P p 60%, P s 40% |
| P | 4.9 ± <0.1 | 4.9 | 79.1 | P p 82%, P s 18% |
| P | 7.3 ± <0.1 | 7.3 | 204 | P s 86%, P p 14% |
| P | 8.9 ± 0.1 | 9.0 | 142 | P s 89%, P p 11% |
| P | 11.0 ± 0.1 | 11.1 | 148 | P s 95% |
| P | 11.9 ± 0.1 | 12.0 | 205 | P s 96% |
| P | 13.0 ± 0.1 | 13.1 | 183 | P s 96% |
| P | 15.1 ± 0.2 | 15.3 | 122 | P s 98% |

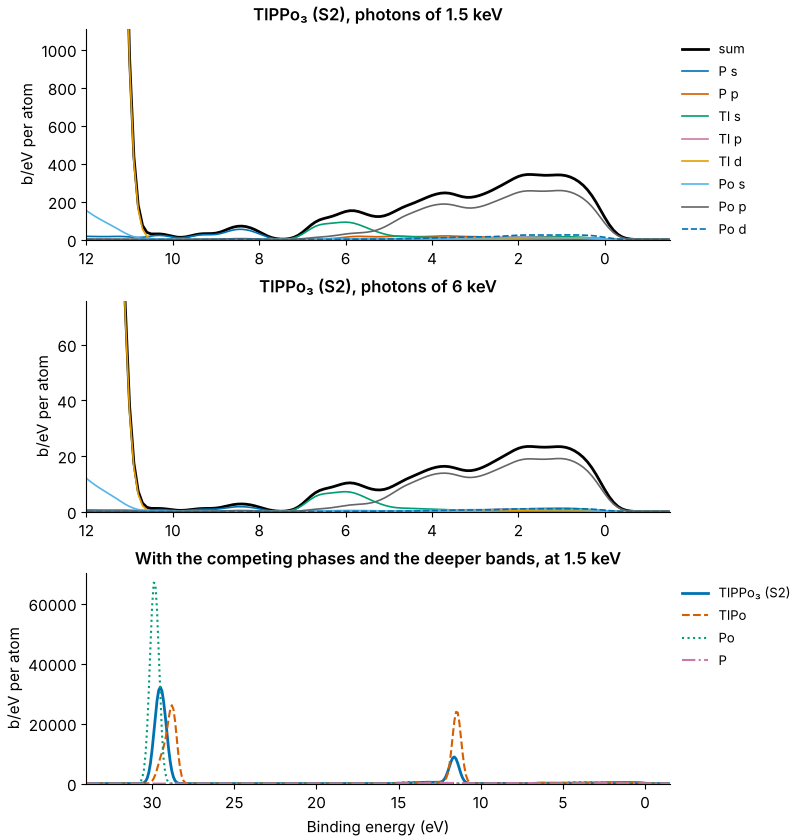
The valence photoemission of TlPPo3 (S2) in r²SCAN without spin–orbit coupling, by orbital at two photon energies, and beside its competing phases. Each crystal's energies are counted from its own valence top, or Fermi level if it has no gap, and lines are drawn 0.6 eV wide. The first two panels are scaled to the upper band, so a deeper peak may run off them.

## Wall times

Each is the whole time from the start to the converged result. Like runs can differ several times over from one machine to another.

```
VASP, r²SCAN, valence states, TlPPo3 (S2), 40 atoms, 500 eV, 6×3×3 k-points: 123.7 min on 16 virtual CPU cores (AMD EPYC)
VASP, LAK, valence states, TlPPo3 (S2), 40 atoms, 500 eV, 6×3×3 k-points: 80.1 min on 16 virtual CPU cores (AMD EPYC)
VASP, r²SCAN, valence states, TlPo, 16 atoms, 500 eV, 7×4×4 k-points: 11.4 min on 16 virtual CPU cores (AMD EPYC)
VASP, LAK, valence states, TlPo, 16 atoms, 500 eV, 7×4×4 k-points: 7.9 min on 16 virtual CPU cores (AMD EPYC)
VASP, r²SCAN, valence states, Po, 3 atoms, 500 eV, 10×10×6 k-points: 0.90 min on 16 virtual CPU cores (Intel(R) Xeon(R) Processor)
VASP, LAK, valence states, Po, 3 atoms, 500 eV, 10×10×6 k-points: 0.88 min on 16 virtual CPU cores (AMD EPYC)
VASP, r²SCAN, valence states, P, 84 atoms, 500 eV, 3×3×2 k-points: 26.6 min on 16 virtual CPU cores (AMD EPYC)
VASP, LAK, valence states, P, 84 atoms, 500 eV, 3×3×2 k-points: 26.6 min on 16 virtual CPU cores (AMD EPYC)
```
